# Absorption with the atoms in motion: TaTlRuO5, polymorph S9

The nominal charges in TaTlRuO5 are Ta +5, Tl +1, Ru +4 and O -2.

## Absorption with the atoms in motion, of TaTlRuO5 in polymorph S9

Structure: S9 (Pnma), 32 atoms
Spins: collinear, with opposed sublattices (Ru↑, Ru↓, Ru↓, Ru↑), held fully ordered at every temperature; U − J: Ru 2.3 eV, from the calculation of the Hubbard U

Displacing a supercell's atoms lets light drive transitions that the static crystal forbids, by momentum or by symmetry, and it shifts and smears the allowed ones. So the independent-particle spectrum of the main supercell of 96 atoms, from the calculation of the gap against temperature, is compared at rest and as displaced for 300 K. Each is VASP's, in r²SCAN+rVV10+U at the held density, on a 4×3×2 mesh of 12 distinct wave vectors, with Gaussians of 0.1 eV. It is used up to 4.80 eV, within which the empty bands cover every transition. The density comes from one wave vector and the mesh need not have the crystal's symmetry, so directions that should be alike can differ a little.

### At rest

The least gap on the mesh is 0.7982 eV. VASP printed these diagonal components:

```
  frequency dependent IMAGINARY DIELECTRIC FUNCTION (independent particle, no local field effects) density-density
     E(ev)      X         Y         Z
    0.000000   -0.000000   -0.000000   -0.000000
    0.100000    0.000000    0.000000    0.000000
    0.200000    0.000000    0.000000    0.000000
    0.300000    0.000000    0.000000    0.000000
    0.400000    0.000000    0.000000    0.000000
    0.500000    0.000000    0.000000    0.000000
    0.600000    0.000000    0.000000    0.000000
    0.700000    0.000000    0.000001    0.000000
    0.800000    0.000032    0.001165    0.000062
    0.900000    0.004333    0.171384    0.008883
    1.000000    0.085967    3.535248    0.178036
    1.100000    0.311859   10.380739    0.517279
    1.200000    0.372192    4.745686    0.260279
    1.300000    0.281884    1.011815    0.113980
    1.400000    0.855715    1.689111    0.372765
    1.500000    1.651851    2.383036    1.381434
    1.600000    1.274034    1.804829    3.299065
    1.700000    1.606010    1.443517    4.348902
    1.800000    3.022615    1.578417    6.952075
    1.900000    4.870633    1.782788    9.587338
    2.000000    5.944444    1.649871    8.148183
    2.100000    7.036967    1.275512    4.621637
    2.200000    7.423320    1.246979    3.179828
    2.300000    6.854464    1.232109    2.720277
    2.400000    8.149951    1.913507    3.043222
    2.500000    6.766070    2.848899    3.175574
    2.600000    5.269801    3.635008    2.101040
    2.700000    5.249068    3.883958    1.733776
    2.800000    4.420686    3.616353    2.218895
    2.900000    3.577499    4.007102    2.065107
    3.000000    3.856336    5.732394    2.657567
    3.100000    3.772487    6.286682    2.911560
    3.200000    3.746321    5.592081    2.614188
    3.300000    4.403282    4.752511    2.766102
    3.400000    4.680220    4.298346    3.190544
    3.500000    5.045661    4.931090    4.068412
    3.600000    5.383623    5.387830    4.176771
    3.700000    5.433363    5.887048    4.515025
    3.800000    5.309670    6.213833    4.385076
    3.900000    5.467399    6.071028    4.169530
    4.000000    6.452989    6.540939    4.593382
    4.100000    6.342570    6.559324    4.709577
    4.200000    6.331521    7.034094    4.995365
    4.300000    7.294873    8.687211    5.912189
    4.400000    6.938882   10.864992    6.342166
    4.500000    7.044494   11.108992    6.314242
    4.600000    6.715042   10.486999    6.364274
    4.700000    6.144915    9.541927    6.220708
```

### At 300 K, pattern 1, forward

The least gap on the mesh is 0.3523 eV. VASP printed these diagonal components:

```
  frequency dependent IMAGINARY DIELECTRIC FUNCTION (independent particle, no local field effects) density-density
     E(ev)      X         Y         Z
    0.000000   -0.000000    0.000000    0.000000
    0.100000    0.000359    0.000253    0.000502
    0.200000    0.000701    0.002118    0.004471
    0.300000    0.001866    0.008458    0.012115
    0.400000    0.012530    0.093505    0.014348
    0.500000    0.073547    0.968723    0.087672
    0.600000    0.172567    3.366647    0.422952
    0.700000    0.230093    4.023381    0.577735
    0.800000    0.312903    2.654490    0.499281
    0.900000    0.637759    2.971340    0.701853
    1.000000    0.732227    3.163829    1.091359
    1.100000    1.064305    3.486043    1.763172
    1.200000    1.462566    3.912006    2.336732
    1.300000    1.775166    2.473651    3.100680
    1.400000    2.503301    1.714319    4.389783
    1.500000    2.835535    1.915813    5.419878
    1.600000    2.909342    1.957447    4.948167
    1.700000    3.832809    1.836041    4.589502
    1.800000    4.954238    1.794561    4.338422
    1.900000    5.221865    1.817995    4.334327
    2.000000    5.364702    1.769706    4.350333
    2.100000    5.833762    1.822400    4.233358
    2.200000    6.105933    2.093601    4.014506
    2.300000    5.834528    2.394199    3.446877
    2.400000    5.750068    2.763593    2.916281
    2.500000    5.383360    3.148677    2.686849
    2.600000    4.838524    3.546923    2.634723
    2.700000    4.806417    4.165985    2.814661
    2.800000    4.748261    4.436250    2.880320
    2.900000    4.530944    4.833649    2.763430
    3.000000    4.494787    5.235814    2.876772
    3.100000    4.536127    5.428974    3.219565
    3.200000    4.597899    5.385452    3.435282
    3.300000    4.767428    5.304926    3.562745
    3.400000    5.006813    5.687790    3.807413
    3.500000    5.223733    5.954878    4.029929
    3.600000    5.404938    6.098990    4.271118
    3.700000    5.646644    6.158130    4.404342
    3.800000    5.916357    6.266815    4.597094
    3.900000    6.064024    6.547155    4.944565
    4.000000    5.945642    6.857775    5.134211
    4.100000    6.073023    7.255729    5.280102
    4.200000    6.185929    8.045372    5.205227
    4.300000    6.345973    8.622440    5.192314
    4.400000    6.527750    8.774798    5.332998
    4.500000    6.181675    8.707144    5.526690
    4.600000    5.928342    8.640396    5.693133
    4.700000    5.923272    8.457475    5.791043
```

### At 300 K, pattern 1, reversed

The least gap on the mesh is 0.3145 eV. VASP printed these diagonal components:

```
  frequency dependent IMAGINARY DIELECTRIC FUNCTION (independent particle, no local field effects) density-density
     E(ev)      X         Y         Z
    0.000000    0.000000    0.000000    0.000000
    0.100000    0.000046    0.000100    0.000301
    0.200000    0.000307    0.000788    0.002534
    0.300000    0.000723    0.001753    0.004804
    0.400000    0.001167    0.014053    0.003769
    0.500000    0.012573    0.417003    0.024555
    0.600000    0.066371    2.383378    0.147812
    0.700000    0.120659    3.565047    0.238364
    0.800000    0.204642    3.215913    0.289092
    0.900000    0.327747    2.439851    0.351831
    1.000000    0.447518    2.251994    0.507374
    1.100000    0.653274    3.024140    1.006781
    1.200000    1.052152    3.227198    1.813151
    1.300000    1.445636    2.227241    2.569712
    1.400000    1.679390    2.451266    3.222914
    1.500000    2.118092    1.958104    4.109359
    1.600000    2.697525    1.657484    5.024138
    1.700000    3.384329    1.717496    5.196237
    1.800000    4.241179    1.809237    4.547741
    1.900000    5.461444    1.816310    4.094975
    2.000000    6.854467    1.808446    4.005246
    2.100000    8.383941    1.843117    3.770953
    2.200000    8.318386    1.995502    3.518396
    2.300000    6.887326    2.138547    3.081820
    2.400000    6.419395    2.359552    2.782123
    2.500000    6.198284    2.727911    2.672730
    2.600000    5.801555    3.189988    2.621269
    2.700000    5.269350    3.695032    2.592224
    2.800000    4.965305    4.455723    2.588346
    2.900000    4.566277    5.019319    2.618127
    3.000000    4.414020    5.355003    2.734862
    3.100000    4.367714    5.521143    3.016328
    3.200000    4.424584    5.483815    3.308594
    3.300000    4.671858    5.370076    3.458580
    3.400000    4.979674    5.325145    3.514478
    3.500000    5.229488    5.513316    3.700198
    3.600000    5.369855    5.793905    3.923363
    3.700000    5.339464    6.225988    4.158459
    3.800000    5.325705    6.464814    4.372817
    3.900000    5.560531    6.832562    4.757462
    4.000000    5.807536    7.106830    5.110124
    4.100000    6.047734    7.643854    5.250563
    4.200000    6.346233    8.344432    5.268179
    4.300000    6.471368    8.920408    5.409322
    4.400000    6.514917    9.434420    5.595090
    4.500000    6.364377    9.442184    5.693522
    4.600000    6.258861    9.181357    5.834113
    4.700000    6.345088    8.727721    5.916629
```

### At 300 K, pattern 2, forward

The least gap on the mesh is 0.4292 eV. VASP printed these diagonal components:

```
  frequency dependent IMAGINARY DIELECTRIC FUNCTION (independent particle, no local field effects) density-density
     E(ev)      X         Y         Z
    0.000000   -0.000000   -0.000000    0.000000
    0.100000    0.000010    0.000023    0.000051
    0.200000    0.000041    0.000304    0.000709
    0.300000    0.000111    0.000823    0.001701
    0.400000    0.000139    0.001439    0.000743
    0.500000    0.001450    0.068383    0.003838
    0.600000    0.023421    0.960322    0.056943
    0.700000    0.084421    2.814425    0.204746
    0.800000    0.173312    2.581822    0.349112
    0.900000    0.310178    2.231010    0.452098
    1.000000    0.375221    2.345002    0.591321
    1.100000    0.695237    2.605799    0.948752
    1.200000    1.116975    3.052953    1.334971
    1.300000    1.430489    3.814023    1.885298
    1.400000    1.635928    2.661465    2.572318
    1.500000    2.281806    1.820866    3.591042
    1.600000    3.050939    1.661801    4.484887
    1.700000    3.945265    1.761943    4.912586
    1.800000    4.284595    1.754026    4.895217
    1.900000    4.578816    1.683110    4.435862
    2.000000    5.588967    1.723624    4.185719
    2.100000    6.533944    1.932531    4.445283
    2.200000    6.872077    1.990807    4.309131
    2.300000    6.751803    2.206068    3.577418
    2.400000    6.383157    2.744944    2.977701
    2.500000    6.180287    3.297848    2.860689
    2.600000    5.884986    4.238137    2.826400
    2.700000    5.283661    4.763854    2.711933
    2.800000    4.903599    4.937597    2.737635
    2.900000    4.684534    5.379539    2.784686
    3.000000    4.481287    5.485484    2.885962
    3.100000    4.443338    5.188826    3.149501
    3.200000    4.593018    4.991987    3.367069
    3.300000    4.776357    5.075753    3.539563
    3.400000    5.143071    5.228515    3.755241
    3.500000    5.421520    5.452452    3.879153
    3.600000    5.649853    5.908240    4.148025
    3.700000    5.555666    6.276849    4.381955
    3.800000    5.671749    6.466774    4.605976
    3.900000    6.104725    6.697399    4.930439
    4.000000    6.489053    7.036362    5.198454
    4.100000    6.420282    7.541926    5.227404
    4.200000    6.389176    8.030288    5.340153
    4.300000    6.474515    8.698548    5.532081
    4.400000    6.299418    9.194530    5.699221
    4.500000    6.346483    9.365467    5.882629
    4.600000    6.539491    9.189189    5.930063
    4.700000    6.377307    8.690425    5.892555
```

### At 300 K, pattern 2, reversed

The least gap on the mesh is 0.3566 eV. VASP printed these diagonal components:

```
  frequency dependent IMAGINARY DIELECTRIC FUNCTION (independent particle, no local field effects) density-density
     E(ev)      X         Y         Z
    0.000000   -0.000000   -0.000000   -0.000000
    0.100000    0.000050    0.000113    0.000170
    0.200000    0.000189    0.001078    0.001898
    0.300000    0.000668    0.003413    0.006219
    0.400000    0.001751    0.009907    0.005333
    0.500000    0.007669    0.285269    0.015671
    0.600000    0.062749    2.532799    0.198254
    0.700000    0.203135    5.435349    0.630229
    0.800000    0.271262    3.489653    0.569195
    0.900000    0.411094    2.725113    0.493661
    1.000000    0.689854    3.813586    0.817682
    1.100000    0.958226    3.431848    1.496300
    1.200000    1.323859    2.653860    2.357408
    1.300000    1.927099    3.006723    3.376416
    1.400000    2.659135    2.581470    4.439092
    1.500000    2.964737    1.945986    5.122034
    1.600000    3.422994    1.689009    5.899250
    1.700000    4.146933    1.681893    5.705471
    1.800000    5.131703    1.695281    5.076902
    1.900000    5.580117    1.708513    4.515744
    2.000000    6.005162    1.715496    4.363388
    2.100000    6.103914    1.804064    3.810037
    2.200000    5.810125    1.954572    3.367439
    2.300000    6.307937    2.171968    3.021315
    2.400000    6.370756    2.611050    2.784853
    2.500000    5.786379    3.097040    2.533899
    2.600000    5.315490    3.315302    2.409772
    2.700000    4.988684    3.592253    2.420881
    2.800000    4.776629    4.124128    2.449635
    2.900000    4.564858    4.659691    2.562370
    3.000000    4.443350    5.079192    2.864500
    3.100000    4.429701    5.207930    3.169279
    3.200000    4.402143    5.081341    3.420982
    3.300000    4.510074    5.020657    3.617902
    3.400000    4.914161    5.388668    3.766862
    3.500000    5.448773    5.787500    3.808634
    3.600000    5.597905    6.297693    4.006043
    3.700000    5.551153    6.490118    4.198244
    3.800000    5.762478    6.663007    4.387030
    3.900000    6.224572    7.029333    4.781602
    4.000000    6.493763    7.475439    5.109449
    4.100000    6.301483    8.026317    5.392272
    4.200000    5.985996    8.575107    5.570970
    4.300000    6.095166    8.972275    5.522937
    4.400000    6.380150    9.259245    5.582689
    4.500000    6.538223    9.161310    5.804361
    4.600000    6.401037    8.838509    5.945059
    4.700000    6.170048    8.533060    5.963397
```

### The onset and the weight

VASP's data file has the same curves more finely. Averaged over the three directions, over steps of 0.02 eV, and over each pair of arrangements, they are:

```
E (eV), at rest, pattern 1, pattern 2
0.04 0.0000 0.0001 0.0000
0.06 0.0000 0.0001 0.0000
0.08 0.0000 0.0002 0.0000
0.10 0.0000 0.0003 0.0001
0.12 0.0000 0.0004 0.0001
0.14 0.0000 0.0006 0.0002
0.16 0.0000 0.0009 0.0003
0.18 0.0000 0.0013 0.0005
0.20 0.0000 0.0018 0.0007
0.22 0.0000 0.0024 0.0010
0.24 0.0000 0.0031 0.0013
0.26 0.0000 0.0038 0.0016
0.28 0.0000 0.0044 0.0019
0.30 0.0000 0.0050 0.0021
0.32 0.0000 0.0057 0.0023
0.34 0.0000 0.0070 0.0024
0.36 0.0000 0.0095 0.0024
0.38 0.0000 0.0144 0.0026
0.40 0.0000 0.0237 0.0033
0.42 0.0000 0.0400 0.0051
0.44 0.0000 0.0673 0.0093
0.46 0.0000 0.1103 0.0181
0.48 0.0000 0.1746 0.0350
0.50 0.0000 0.2660 0.0649
0.52 0.0000 0.3880 0.1147
0.54 0.0000 0.5407 0.1917
0.56 0.0000 0.7181 0.3033
0.58 0.0000 0.9077 0.4535
0.60 0.0000 1.0917 0.6409
0.62 0.0000 1.2514 0.8560
0.64 0.0000 1.3713 1.0804
0.66 0.0000 1.4439 1.2890
0.68 0.0000 1.4701 1.4551
0.70 0.0000 1.4575 1.5573
0.72 0.0000 1.4174 1.5862
0.74 0.0000 1.3613 1.5471
0.76 0.0000 1.2998 1.4591
0.78 0.0001 1.2425 1.3482
0.80 0.0005 1.1972 1.2405
0.82 0.0014 1.1703 1.1547
0.84 0.0042 1.1645 1.0999
0.86 0.0112 1.1780 1.0764
0.88 0.0277 1.2053 1.0798
0.90 0.0637 1.2383 1.1050
0.92 0.1355 1.2697 1.1481
0.94 0.2664 1.2955 1.2066
0.96 0.4850 1.3164 1.2779
0.98 0.8169 1.3374 1.3574
1.00 1.2735 1.3668 1.4384
1.02 1.8380 1.4132 1.5135
1.04 2.4567 1.4832 1.5768
1.06 3.0422 1.5793 1.6256
1.08 3.4923 1.6988 1.6614
1.10 3.7195 1.8331 1.6893
1.12 3.6802 1.9701 1.7171
1.14 3.3896 2.0955 1.7531
1.16 2.9152 2.1965 1.8050
1.18 2.3531 2.2650 1.8783
1.20 1.7978 2.2987 1.9747
1.22 1.3184 2.3029 2.0911
1.24 0.9497 2.2880 2.2202
1.26 0.6958 2.2683 2.3509
1.28 0.5432 2.2576 2.4713
1.30 0.4734 2.2671 2.5717
1.32 0.4711 2.3029 2.6467
1.34 0.5271 2.3658 2.6966
1.36 0.6352 2.4515 2.7265
1.38 0.7880 2.5525 2.7442
1.40 0.9735 2.6600 2.7585
1.42 1.1740 2.7656 2.7764
1.44 1.3699 2.8621 2.8030
1.46 1.5447 2.9444 2.8412
1.48 1.6895 3.0099 2.8920
1.50 1.8039 3.0586 2.9551
1.52 1.8940 3.0934 3.0289
1.54 1.9674 3.1193 3.1107
1.56 2.0292 3.1424 3.1969
1.58 2.0817 3.1680 3.2838
1.60 2.1256 3.1995 3.3678
1.62 2.1640 3.2377 3.4466
1.64 2.2047 3.2817 3.5189
1.66 2.2598 3.3293 3.5840
1.68 2.3437 3.3781 3.6418
1.70 2.4694 3.4259 3.6918
1.72 2.6462 3.4709 3.7338
1.74 2.8779 3.5120 3.7671
1.76 3.1623 3.5490 3.7906
1.78 3.4914 3.5825 3.8036
1.80 3.8519 3.6142 3.8056
1.82 4.2254 3.6461 3.7976
1.84 4.5901 3.6794 3.7825
1.86 4.9227 3.7148 3.7655
1.88 5.2012 3.7521 3.7531
1.90 5.4084 3.7913 3.7513
1.92 5.5330 3.8323 3.7638
1.94 5.5718 3.8759 3.7913
1.96 5.5289 3.9225 3.8312
1.98 5.4147 3.9724 3.8792
2.00 5.2453 4.0257 3.9303
2.02 5.0408 4.0817 3.9801
2.04 4.8246 4.1401 4.0250
2.06 4.6200 4.1998 4.0620
2.08 4.4464 4.2590 4.0888
2.10 4.3139 4.3140 4.1042
2.12 4.2207 4.3596 4.1081
2.14 4.1538 4.3895 4.1017
2.16 4.0954 4.3979 4.0878
2.18 4.0298 4.3814 4.0696
2.20 3.9491 4.3397 4.0508
2.22 3.8552 4.2765 4.0343
2.24 3.7575 4.1988 4.0218
2.26 3.6713 4.1153 4.0138
2.28 3.6146 4.0349 4.0091
2.30 3.6064 3.9648 4.0061
2.32 3.6616 3.9098 4.0029
2.34 3.7853 3.8713 3.9985
2.36 3.9656 3.8479 3.9926
2.38 4.1729 3.8363 3.9857
2.40 4.3653 3.8320 3.9788
2.42 4.5015 3.8305 3.9724
2.44 4.5545 3.8282 3.9669
2.46 4.5192 3.8229 3.9624
2.48 4.4122 3.8142 3.9596
2.50 4.2629 3.8029 3.9596
2.52 4.1021 3.7910 3.9633
2.54 3.9533 3.7804 3.9708
2.56 3.8296 3.7728 3.9810
2.58 3.7355 3.7699 3.9911
2.60 3.6703 3.7726 3.9980
2.62 3.6311 3.7821 3.9992
2.64 3.6135 3.7992 3.9940
2.66 3.6115 3.8240 3.9837
2.68 3.6171 3.8553 3.9714
2.70 3.6217 3.8906 3.9605
2.72 3.6174 3.9262 3.9541
2.74 3.5976 3.9582 3.9539
2.76 3.5580 3.9836 3.9601
2.78 3.4972 4.0013 3.9720
2.80 3.4180 4.0121 3.9884
2.82 3.3294 4.0182 4.0081
2.84 3.2468 4.0228 4.0303
2.86 3.1894 4.0292 4.0543
2.88 3.1763 4.0398 4.0798
2.90 3.2204 4.0556 4.1059
2.92 3.3250 4.0765 4.1315
2.94 3.4823 4.1011 4.1553
2.96 3.6757 4.1280 4.1760
2.98 3.8829 4.1562 4.1929
3.00 4.0800 4.1853 4.2065
3.02 4.2439 4.2156 4.2176
3.04 4.3558 4.2477 4.2279
3.06 4.4044 4.2813 4.2389
3.08 4.3890 4.3154 4.2512
3.10 4.3217 4.3481 4.2648
3.12 4.2248 4.3772 4.2782
3.14 4.1252 4.4010 4.2900
3.16 4.0462 4.4186 4.2988
3.18 4.0000 4.4307 4.3048
3.20 3.9855 4.4392 4.3095
3.22 3.9912 4.4471 4.3161
3.24 4.0016 4.4574 4.3282
3.26 4.0043 4.4727 4.3492
3.28 3.9941 4.4945 4.3811
3.30 3.9738 4.5230 4.4240
3.32 3.9519 4.5570 4.4756
3.34 3.9397 4.5952 4.5325
3.36 3.9484 4.6358 4.5906
3.38 3.9866 4.6777 4.6467
3.40 4.0584 4.7202 4.6992
3.42 4.1618 4.7632 4.7489
3.44 4.2887 4.8068 4.7981
3.46 4.4265 4.8513 4.8496
3.48 4.5609 4.8965 4.9056
3.50 4.6803 4.9419 4.9666
3.52 4.7774 4.9862 5.0312
3.54 4.8509 5.0285 5.0967
3.56 4.9045 5.0685 5.1597
3.58 4.9457 5.1065 5.2173
3.60 4.9830 5.1437 5.2674
3.62 5.0250 5.1809 5.3090
3.64 5.0772 5.2183 5.3422
3.66 5.1406 5.2552 5.3682
3.68 5.2105 5.2900 5.3894
3.70 5.2776 5.3220 5.4091
3.72 5.3307 5.3514 5.4310
3.74 5.3605 5.3800 5.4584
3.76 5.3633 5.4108 5.4939
3.78 5.3414 5.4471 5.5389
3.80 5.3025 5.4911 5.5934
3.82 5.2571 5.5434 5.6567
3.84 5.2170 5.6024 5.7271
3.86 5.1938 5.6648 5.8029
3.88 5.1981 5.7265 5.8817
3.90 5.2386 5.7840 5.9612
3.92 5.3194 5.8351 6.0391
3.94 5.4374 5.8797 6.1132
3.96 5.5806 5.9192 6.1820
3.98 5.7292 5.9562 6.2445
4.00 5.8599 5.9939 6.3000
4.02 5.9521 6.0351 6.3485
4.04 5.9930 6.0819 6.3902
4.06 5.9827 6.1352 6.4260
4.08 5.9343 6.1946 6.4569
4.10 5.8714 6.2586 6.4849
4.12 5.8219 6.3248 6.5119
4.14 5.8112 6.3904 6.5403
4.16 5.8560 6.4531 6.5718
4.18 5.9616 6.5116 6.6079
4.20 6.1231 6.5657 6.6489
4.22 6.3284 6.6167 6.6941
4.24 6.5628 6.6667 6.7419
4.26 6.8112 6.7178 6.7904
4.28 7.0599 6.7713 6.8377
4.30 7.2967 6.8270 6.8824
4.32 7.5109 6.8825 6.9240
4.34 7.6949 6.9342 6.9629
4.36 7.8450 6.9778 6.9997
4.38 7.9613 7.0100 7.0351
4.40 8.0471 7.0292 7.0691
4.42 8.1068 7.0357 7.1011
4.44 8.1447 7.0317 7.1298
4.46 8.1640 7.0201 7.1538
4.48 8.1670 7.0040 7.1716
4.50 8.1550 6.9860 7.1827
4.52 8.1283 6.9683 7.1869
4.54 8.0861 6.9526 7.1845
4.56 8.0268 6.9398 7.1759
4.58 7.9494 6.9301 7.1613
4.60 7.8545 6.9227 7.1401
4.62 7.7457 6.9159 7.1122
4.64 7.6292 6.9077 7.0773
4.66 7.5123 6.8963 7.0358
4.68 7.4022 6.8805 6.9887
4.70 7.3033 6.8599 6.9376
4.72 7.2161 6.8350 6.8842
4.74 7.1369 6.8064 6.8297
4.76 7.0594 6.7752 6.7750
```

Each is summed from zero, a row standing for 0.01 eV on either side, and the table gives the photon energy by which the area reaches each value. Areas are used since the mesh leaves spikes in the curve itself.

| Area under ε₂ from zero (eV) | Reached at rest by (eV) | At 300 K, pattern 1 (eV) | At 300 K, pattern 2 (eV) | Shift (meV) |
| --- | --- | --- | --- | --- |
| 0.01 | 0.949 | 0.492 | 0.553 | −426 ± 31 |
| 0.03 | 0.982 | 0.544 | 0.599 | −410 ± 27 |
| 0.1 | 1.031 | 0.620 | 0.669 | −386 ± 25 |
| 0.3 | 1.096 | 0.763 | 0.806 | −312 ± 22 |
| 1 | 1.544 | 1.216 | 1.261 | −306 ± 22 |
| 3 | 2.068 | 1.877 | 1.880 | −190 ± 1 |

The area in each window, in eV, shows how the motion changes the absorption there.

| Window (eV) | At rest | At 300 K |
| --- | --- | --- |
| 0.0 to 0.5 | 0.0000 | 0.0073 ± 0.0049 |
| 0.5 to 1.0 | 0.0490 | 0.5553 ± 0.0277 |
| 1.0 to 1.5 | 0.8675 | 1.1233 ± 0.0036 |
| 1.5 to 2.0 | 1.7498 | 1.7816 ± 0.0250 |
| 2.0 to 2.5 | 2.0978 | 2.0249 ± 0.0143 |
| 2.5 to 3.0 | 1.7955 | 1.9920 ± 0.0212 |
| 3.0 to 3.5 | 2.0753 | 2.2425 ± 0.0162 |
| 3.5 to 4.0 | 2.6066 | 2.7541 ± 0.0329 |
| 4.0 to 4.5 | 3.4403 | 3.3519 ± 0.0326 |

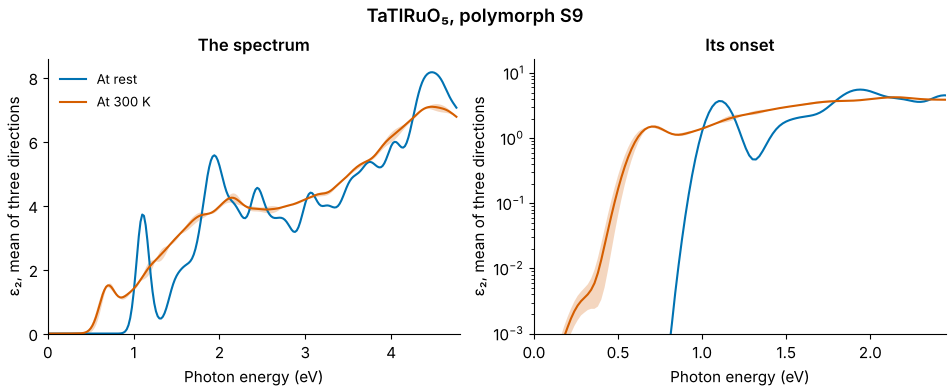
The imaginary part of the permittivity in a supercell of 96 atoms, at rest and displaced as at 300 K, on a linear and a logarithmic scale. The shading spans the two pairs of arrangements. Both curves have the same Gaussian smearing of 0.1 eV.

### Limits

The mesh's least gap at rest is 0.80 eV, against 0.80 eV at the wave vectors where the gap's shift is followed. A mesh this coarse can leave false peaks in either curve, and no finer one was tried.

The smallest areas can follow the smearing's tail and each arrangement's outermost levels, whose least gaps on the mesh are 0.35, 0.31, 0.43 and 0.36 eV. Those depend on the supercell's size, so these shifts aren't the gap's.

Electrons and holes don't interact, the gap is that of r²SCAN+rVV10+U, and spin–orbit coupling, thermal expansion and polar waves longer than the supercell are left out.

The bars are half the difference between two pairs of arrangements, and at least one in the last digit. They cover sampling alone, and two pairs can agree by chance.

These arrangements are among those used for the gap against temperature, so agreement with its shifts is no independent check.

The displacements are those of PET-MAD's harmonic phonons, and DFT's restoring work on them is 1.18 times the harmonic one.

### Wall time and hardware

VASP, r²SCAN+rVV10+U with spin, self-consistent density and optical spectrum of a supercell of 96 atoms: a median of 51 min of wall time each (46 to 129 over 5 runs, to the nearest minute), on 60 virtual x86-64 CPUs of shared hosts, with one rank on each or on every other one
